# The orderings of KRbNb3TlO9 on framework F3

The nominal charges in KRbNb3TlO9 are K +1, Rb +1, Nb +5, Tl +1 and O -2. This lists ways in which its elements can be arranged on one framework, each relaxed, atoms and cell together. These energies come from a learned interatomic potential, not from DFT, and are for static structures at zero pressure.

Framework F3 was taken from state S1030. In its cell of 60 atoms, K, Rb and Tl share sites, which gives 34650 arrangements. With the shared sites taken as alike it has space group Amm2, and 24 symmetry operations map the cell on itself. 1462 distinct ones were relaxed. A lattice cluster expansion proposed most of them, by importance sampling, but every energy is the potential's own.

The mean cell, in Å and degrees: a 7.927, b 10.004, c 11.548, α 106.8, β 90.0, γ 66.7
Its other atoms, in fractional coordinates:
Nb 0.746 0.009 0.081
Nb 0.579 0.342 0.915
Nb 0.746 0.009 0.582
Nb 0.412 0.676 0.748
Nb 0.079 0.343 0.415
Nb 0.412 0.675 0.248
Nb 0.079 0.342 0.915
Nb 0.245 0.009 0.081
Nb 0.912 0.676 0.748
Nb 0.246 0.009 0.582
Nb 0.912 0.675 0.248
Nb 0.579 0.343 0.415
O 0.510 0.480 0.827
O 0.676 0.147 0.994
O 0.343 0.814 0.161
O 0.343 0.814 0.661
O 0.676 0.148 0.238
O 0.177 0.645 0.740
O 0.511 0.979 0.574
O 0.010 0.480 0.071
O 0.510 0.979 0.074
O 0.344 0.312 0.907
O 0.677 0.147 0.738
O 0.343 0.814 0.904
O 0.843 0.814 0.161
O 0.509 0.481 0.328
O 0.176 0.148 0.495
O 0.176 0.147 0.994
O 0.510 0.481 0.571
O 0.010 0.979 0.074
O 0.844 0.312 0.907
O 0.343 0.813 0.405
O 0.843 0.313 0.408
O 0.177 0.645 0.241
O 0.510 0.480 0.071
O 0.176 0.148 0.238
O 0.677 0.148 0.495
O 0.844 0.814 0.661
O 0.009 0.480 0.827
O 0.009 0.481 0.328
O 0.843 0.814 0.904
O 0.343 0.313 0.408
O 0.677 0.645 0.241
O 0.176 0.147 0.738
O 0.677 0.645 0.740
O 0.011 0.979 0.574
O 0.844 0.813 0.405
O 0.009 0.481 0.571
The shared sites:
1 0.002 0.997 0.329
2 0.501 0.997 0.329
3 0.168 0.664 0.495
4 0.668 0.664 0.495
5 0.001 0.997 0.829
6 0.668 0.665 0.995
7 0.335 0.331 0.162
8 0.335 0.331 0.662
9 0.168 0.664 0.995
10 0.501 0.997 0.829
11 0.835 0.331 0.162
12 0.835 0.330 0.662

Each line gives the elements on the shared sites in that order, the space group before relaxing if it isn't P1, the number of arrangements that symmetry makes the same as this one, the relaxed volume in Å³/atom, and the energy in meV per atom above the lowest state of KRbNb3TlO9 that the search found. These are the 100 lowest of the 1462, in no order.

Rb Tl K K K Rb Tl Rb Tl Tl Rb K, Cm, ×12, 13.29, +1.8
Rb K Tl Rb Rb K K Rb K Tl Tl Tl, Cm, ×12, 13.29, +1.6
Tl K Rb Rb Rb Rb K K K Tl Tl Tl, Cm, ×12, 13.29, +1.9
K Tl Tl Rb K Rb Tl Rb K Rb Tl K, Cm, ×12, 13.29, +1.8
Tl Tl Rb Tl Rb K K Tl K Rb K Rb, Cm, ×12, 13.29, +1.7
Rb Tl K K Rb Rb Rb Tl Tl Tl K K, Cm, ×12, 13.29, +1.8
Tl Tl K K Tl Rb K Rb Tl Rb K Rb, Cm, ×12, 13.29, +1.7
Tl Tl Rb Tl K K Rb Tl K Rb K Rb, Cm, ×12, 13.29, +1.8
Tl Tl Rb Rb K K Rb Tl K K Tl Rb, Cm, ×12, 13.29, +1.8
K Rb K Tl Rb Rb K Tl Tl Rb K Tl, Cm, ×12, 13.29, +1.9
Rb Tl K K K Rb Rb Tl Rb Tl K Tl, Cm, ×12, 13.29, +1.7
Rb Tl Tl Tl K K Tl Rb K Rb Rb K, Cm, ×12, 13.29, +1.8
K K Rb Rb Tl Rb Tl K K Rb Tl Tl, Cm, ×12, 13.29, +1.8
Tl Tl Tl Rb K Rb Rb K K K Tl Rb, Cm, ×12, 13.29, +1.8
Rb Tl Rb Tl K Rb K Tl Rb K K Tl, Cm, ×12, 13.29, +1.7
K Rb Rb Tl K Rb Tl Tl K Tl Rb K, Cm, ×12, 13.29, +1.8
K Tl Rb Rb Tl Rb K Rb K Tl K Tl, Cm, ×12, 13.29, +1.9
K Tl Tl Tl Tl K Rb K K Rb Rb Rb, Cm, ×12, 13.29, +1.9
Rb Tl Rb K K Tl K Tl Rb Rb K Tl, Cm, ×12, 13.29, +1.9
Rb K Tl Rb Rb K Tl K Tl Rb Tl K, Cm, ×12, 13.29, +1.7
K K Tl K Tl Rb Rb Tl Rb Tl K Rb, Cm, ×12, 13.29, +1.9
K Rb K Tl Tl Rb Tl K Rb Tl Rb K, Cm, ×12, 13.29, +1.9
K Tl Tl K Tl Rb Rb Rb Tl Rb K K, Cm, ×12, 13.29, +1.9
Rb K Rb Tl Tl Tl K K K Tl Rb Rb, Cm, ×12, 13.29, +1.9
K K Tl Tl Tl Rb Tl K K Rb Rb Rb, Cm, ×12, 13.29, +1.8
K Tl K Rb Rb K Rb Rb Tl Tl Tl K, Cm, ×12, 13.29, +1.9
Rb K Rb K Tl Rb K Rb Tl Tl K Tl, Cm, ×12, 13.29, +1.8
Rb Tl Tl Tl K K Tl Rb K K Rb Rb, Cm, ×12, 13.29, +1.8
K Rb K Rb Rb Tl K Rb Tl Tl K Tl, Cm, ×12, 13.29, +1.8
Rb Tl Rb Tl K Rb Rb K Tl K Tl K, Cm, ×12, 13.29, +1.6
Rb Rb Tl Rb Tl K Rb K K Tl Tl K, Cm, ×12, 13.29, +1.7
Tl Rb K K Rb Tl K Tl Rb K Tl Rb, Cm, ×12, 13.29, +1.6
Tl Tl K Tl K Rb K Rb Rb K Tl Rb, Cm, ×12, 13.29, +1.9
Rb Tl Tl Rb Rb Rb K K Tl K K Tl, Cm, ×12, 13.29, +1.8
Tl Rb K K Rb Tl Tl K Tl K Rb Rb, Cm, ×12, 13.29, +1.8
Tl K Rb Rb Tl K Rb K Rb K Tl Tl, Cm, ×12, 13.29, +1.9
Tl Rb Tl Rb Rb K Tl K K K Tl Rb, Cm, ×12, 13.29, +1.9
Rb K Rb K Tl Rb Rb K Tl Tl Tl K, Cm, ×12, 13.29, +1.7
Tl Rb Rb Tl K K K Tl Rb Rb K Tl, Cm, ×12, 13.29, +1.8
Tl K Rb Tl Rb K Tl K K Tl Rb Rb, Cm, ×12, 13.29, +1.6
K Tl K K Tl Rb Rb Tl Rb Tl K Rb, Cm, ×12, 13.29, +1.9
K Tl K Rb Tl Rb K Rb Rb Tl K Tl, Cm, ×12, 13.29, +1.8
K Rb Rb Tl Tl K Tl Tl Rb Rb K K, Cm, ×12, 13.29, +1.7
Rb Rb Tl Rb Rb Tl K K K K Tl Tl, Cm, ×12, 13.29, +1.9
Tl Rb Rb Tl Rb K K K K Tl Rb Tl, Cm, ×12, 13.29, +1.9
Tl Tl Rb Rb Rb K Tl K K Tl Rb K, Cm, ×12, 13.29, +1.8
Rb Rb Tl Rb K Rb K Tl Tl K K Tl, Cm, ×12, 13.29, +1.7
K K K Rb Rb Rb Tl K Tl Tl Tl Rb, Cm, ×12, 13.29, +1.8
K K Tl Rb Rb Rb K Tl Tl Tl K Rb, Cm, ×12, 13.29, +1.8
Tl Rb Rb Tl Rb K Tl K Tl K Rb K, Cm, ×12, 13.29, +1.7
Rb Tl Tl K Tl K Rb Rb Tl Rb K K, Cm, ×12, 13.29, +1.8
Rb K Tl Rb Rb K Tl Rb K Tl K Tl, Cm, ×12, 13.29, +1.8
Rb K Tl Tl Rb K K Rb Rb K Tl Tl, Cm, ×12, 13.29, +1.9
Rb Rb Tl Rb K Tl Rb K K Tl Tl K, Cm, ×12, 13.29, +1.9
K K Rb Rb Tl Rb K Tl K Tl Tl Rb, Cm, ×12, 13.29, +1.9
K K Rb Tl Tl Rb Tl K K Rb Tl Rb, Cm, ×12, 13.29, +1.7
Rb Tl Tl Tl K Tl K Rb K K Rb Rb, Cm, ×12, 13.29, +1.9
Rb Tl Rb Rb Tl K Tl K K Tl Rb K, Cm, ×12, 13.29, +1.7
Rb Tl K K Rb Tl K Tl Rb Tl K Rb, Cm, ×12, 13.29, +1.7
Rb K Tl Rb Tl K K Rb K Rb Tl Tl, Cm, ×12, 13.29, +1.8
Rb Tl Tl Rb K Rb Tl Rb K K Tl K, Cm, ×12, 13.29, +1.8
K Tl K Tl K Tl Rb Tl K Rb Rb Rb, Cm, ×12, 13.29, +1.9
K K Rb K Tl Tl Rb Tl Tl Rb Rb K, Cm, ×12, 13.29, +1.9
Rb Tl Tl K K Tl K Rb Rb Rb K Tl, Cm, ×12, 13.29, +1.8
Tl Rb Rb Rb K Tl K Rb Tl K K Tl, Cm, ×12, 13.29, +1.7
K K Rb K Tl Tl Rb Tl Rb Rb Tl K, Cm, ×12, 13.29, +1.8
Rb Tl K Rb K Tl Rb K Rb Tl Tl K, Cm, ×12, 13.29, +1.8
Tl Tl K K Rb Rb K Rb Tl K Tl Rb, Cm, ×12, 13.29, +1.7
Tl K Rb Tl Rb K Tl K Rb Tl Rb K, Cm, ×12, 13.29, +1.7
Tl K Tl K Tl K Rb Rb Rb Rb K Tl, Cm, ×12, 13.29, +1.9
Tl Rb Tl Tl K Rb K Tl Rb K K Rb, Cm, ×12, 13.29, +1.6
K Tl K Rb Tl Tl Rb K K Rb Tl Rb, Cm, ×12, 13.29, +1.9
Rb Tl Tl K Rb K Rb Rb K Tl K Tl, Cm, ×12, 13.29, +1.8
K K Rb Rb Tl Tl K Tl K Rb Tl Rb, Cm, ×12, 13.29, +1.8
K K K Tl Tl Tl K Rb Rb Tl Rb Rb, Cm, ×12, 13.29, +1.8
Rb Tl Rb K K Tl K Tl Tl Rb K Rb, Cm, ×12, 13.29, +1.9
Tl Rb K K K Rb Tl Tl Rb Tl Rb K, Cm, ×12, 13.29, +1.8
K Rb Tl K Tl Tl Rb Tl Rb Rb K K, Cm, ×12, 13.29, +1.8
Tl Rb Rb Rb Rb K Tl K K Tl Tl K, Cm, ×12, 13.29, +1.6
Tl Tl K K Rb Rb K Tl Tl K Rb Rb, Cm, ×12, 13.29, +1.8
Rb Tl Tl Tl Rb K K Rb K Tl K Rb, Cm, ×12, 13.29, +1.8
K Rb K K Tl Tl Rb Tl Rb Tl K Rb, Cm, ×12, 13.29, +1.7
K Rb Rb Tl Rb K Tl K K Tl Rb Tl, Cm, ×12, 13.29, +1.8
Rb Rb K Tl K Rb K Tl Tl Tl K Rb, Cm, ×12, 13.29, +1.8
Tl Rb Rb Tl Rb K Tl K K Tl Rb K, Cm, ×12, 13.29, +1.5
K K K K Rb Rb Tl Rb Rb Tl Tl Tl, Cm, ×12, 13.29, +1.8
Rb Tl Tl K Tl Tl Rb K Rb K Rb K, Cm, ×12, 13.29, +1.9
Rb Tl Tl Tl Rb Rb Rb K K K Tl K, Cm, ×12, 13.29, +1.8
Rb Tl Tl K K Rb Tl Rb Rb K K Tl, Cm, ×12, 13.29, +1.7
Rb Tl Tl K Tl K Rb Rb K Rb Tl K, Cm, ×12, 13.29, +1.9
Tl Rb Tl Tl K K Rb Rb Tl K Rb K, Cm, ×12, 13.29, +1.9
Rb Rb Rb Tl Tl K K Tl K Rb K Tl, Cm, ×12, 13.29, +1.8
Tl Rb Rb Tl Tl K K Rb Tl K K Rb, Cm, ×12, 13.29, +1.8
Tl Rb Rb Tl Tl Tl K K K Rb K Rb, Cm, ×12, 13.29, +1.9
Rb Rb K K K Tl Tl Tl Tl Rb Rb K, Cm, ×12, 13.29, +1.8
Tl K Rb Rb Tl K Tl K Rb K Rb Tl, Cm, ×12, 13.29, +1.9
K K Tl Tl Rb K Rb Rb K Tl Tl Rb, Cm, ×12, 13.29, +1.6
Rb Rb Tl Rb Rb K Tl K Tl K Tl K, Cm, ×12, 13.29, +1.8
Tl Rb K K Rb Tl Rb K Tl K Tl Rb, Cm, ×12, 13.29, +1.8
Tl Tl Rb K Tl Rb K Rb Tl K K Rb, Cm, ×12, 13.29, +1.8

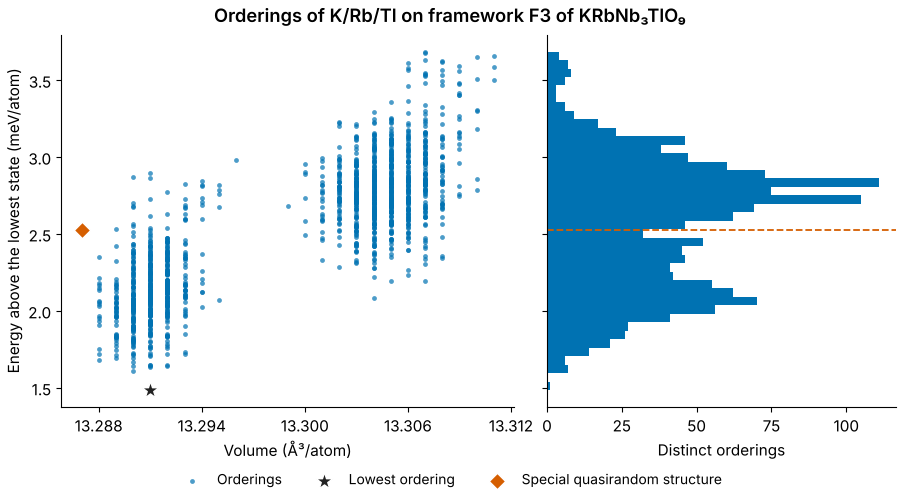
A sample of 1,462 orderings of K/Rb/Tl in the 60-atom cell of framework F3, weighted towards low energies, lies from +1.5 to +3.7 meV/atom once relaxed. The special quasirandom structure lies at +2.5.
